# Raman spectra of a single crystal: TaVCu18As3PO24, polymorph S51

The nominal charges in TaVCu18As3PO24 are Ta +5, V +5, Cu +1, As +5, P +5 and O -2.

The modes are from r²SCAN+rVV10, and the response to a field from r²SCAN, in our DFT code.

A single crystal shows a mode's Raman tensor entry by entry. With the laser polarised along i and the analyser along j, a line's area goes as the square of the entry ij, summed over a degenerate mode's partners, times (ν₀ − ν)⁴ (n + 1)/ν, as in a powder. The tensors are those calculated for the Raman spectrum, in the Cartesian axes of the relaxed cell, and are printed in its log.

The largest area is that of the mode at 741 cm⁻¹ (A) in the geometry zz, where the squared entry is 734.3065 Å⁴/amu. With that as 100, at 532 nm and 300 K, the areas are:

| cm⁻¹ | Symmetry | xx | yy | zz | yz | xz | xy |
| --- | --- | --- | --- | --- | --- | --- | --- |
| 46.0 | A | 1.5 | 16.9 | 92.5 | 5.6 | 3.0 | 15.1 |
| 51.9 | A | 9.2 | 5.0 | 1.5 | 1.0 | 1.9 | 0.1 |
| 53.4 | A | 0.4 | 0.7 | 0.3 | 1.2 | 1.7 | 1.1 |
| 57.2 | A | 4.8 | 4.5 | 1.2 | 2.5 | 3.7 | 0.0 |
| 59.6 | A | 2.1 | 1.4 | 1.3 | 1.0 | 2.6 | 0.0 |
| 60.7 | A | 0.1 | 0.0 | 1.1 | 2.1 | 4.2 | 0.0 |
| 63.5 | A | 1.4 | 0.5 | 0.0 | 1.5 | 0.4 | 0.1 |
| 67.6 | A | 3.2 | 0.6 | 2.4 | 0.6 | 1.1 | 0.2 |
| 70.5 | A | 23.4 | 8.1 | 31.1 | 2.7 | 0.9 | 4.5 |
| 73.7 | A | 0.1 | 0.0 | 0.8 | 0.1 | 0.5 | 0.3 |
| 75.0 | A | 0.2 | 0.2 | 1.6 | 0.8 | 0.8 | 0.4 |
| 76.1 | A | 0.2 | 0.2 | 1.0 | 0.6 | 0.4 | 3.7 |
| 78.5 | A | 0.1 | 0.0 | 0.0 | 3.9 | 1.8 | 0.1 |
| 81.1 | A | 0.6 | 2.4 | 0.9 | 0.0 | 0.5 | 0.0 |
| 82.8 | A | 12.8 | 0.1 | 21.9 | 1.6 | 1.6 | 2.2 |
| 83.8 | A | 9.2 | 2.3 | 27.0 | 0.6 | 1.0 | 7.0 |
| 85.4 | A | 0.9 | 0.1 | 1.5 | 0.1 | 1.2 | 0.3 |
| 86.1 | A | 0.0 | 0.4 | 0.2 | 0.3 | 0.4 | 0.7 |
| 87.4 | A | 1.4 | 1.0 | 10.3 | 0.1 | 0.6 | 1.0 |
| 89.2 | A | 0.4 | 1.1 | 1.6 | 0.1 | 0.4 | 0.9 |
| 91.2 | A | 1.9 | 0.9 | 1.7 | 0.0 | 2.0 | 0.2 |
| 92.3 | A | 1.5 | 0.6 | 4.7 | 0.9 | 0.0 | 3.5 |
| 96.2 | A | 0.6 | 0.1 | 0.6 | 0.0 | 0.0 | 0.1 |
| 98.5 | A | 0.1 | 0.0 | 2.0 | 0.3 | 0.4 | 0.2 |
| 99.8 | A | 0.2 | 0.1 | 0.1 | 0.5 | 0.1 | 0.1 |
| 101.9 | A | 0.7 | 0.6 | 5.4 | 0.4 | 0.0 | 0.0 |
| 103.5 | A | 0.1 | 0.0 | 1.4 | 0.1 | 0.1 | 0.5 |
| 105.2 | A | 3.7 | 2.5 | 0.0 | 0.0 | 0.0 | 0.3 |
| 105.9 | A | 0.9 | 3.8 | 1.6 | 0.3 | 0.0 | 0.6 |
| 108.1 | A | 5.0 | 1.1 | 0.4 | 0.1 | 0.3 | 1.8 |
| 108.3 | A | 0.0 | 3.3 | 1.5 | 0.1 | 2.0 | 0.0 |
| 111.3 | A | 0.8 | 0.3 | 4.4 | 0.5 | 0.5 | 0.2 |
| 111.9 | A | 2.1 | 4.0 | 0.9 | 0.9 | 0.2 | 0.4 |
| 114.9 | A | 0.1 | 2.8 | 1.4 | 0.0 | 0.7 | 0.0 |
| 115.2 | A | 18.3 | 0.1 | 3.6 | 0.8 | 0.3 | 0.0 |
| 118.8 | A | 1.4 | 15.0 | 13.5 | 0.8 | 0.0 | 2.0 |
| 123.8 | A | 2.4 | 4.5 | 0.1 | 0.1 | 0.5 | 0.5 |
| 125.8 | A | 2.4 | 0.4 | 2.4 | 0.0 | 0.1 | 0.0 |
| 128.1 | A | 0.7 | 0.0 | 0.0 | 0.2 | 0.8 | 0.3 |
| 132.0 | A | 0.3 | 4.1 | 0.0 | 0.1 | 0.2 | 0.0 |
| 133.9 | A | 4.7 | 0.0 | 0.2 | 1.7 | 1.5 | 0.1 |
| 135.7 | A | 0.9 | 0.8 | 1.4 | 0.3 | 1.2 | 0.0 |
| 137.9 | A | 0.0 | 2.1 | 0.1 | 1.5 | 0.0 | 0.1 |
| 141.4 | A | 0.8 | 3.3 | 10.4 | 1.1 | 1.0 | 1.6 |
| 142.6 | A | 0.4 | 4.1 | 3.9 | 7.2 | 0.0 | 0.4 |
| 144.7 | A | 2.7 | 0.2 | 7.8 | 0.9 | 0.0 | 0.4 |
| 146.0 | A | 0.1 | 0.4 | 0.4 | 0.1 | 0.3 | 0.1 |
| 148.6 | A | 0.0 | 0.2 | 0.3 | 0.2 | 0.1 | 0.0 |
| 151.7 | A | 7.6 | 1.2 | 3.1 | 0.4 | 0.9 | 0.4 |
| 152.9 | A | 0.2 | 2.7 | 0.3 | 0.1 | 0.4 | 0.2 |
| 154.2 | A | 6.9 | 14.0 | 20.3 | 5.4 | 2.9 | 0.4 |
| 156.6 | A | 1.6 | 1.7 | 0.6 | 0.1 | 0.9 | 1.2 |
| 158.7 | A | 7.9 | 5.0 | 10.9 | 0.0 | 0.0 | 0.0 |
| 161.1 | A | 2.8 | 0.5 | 0.4 | 1.0 | 1.1 | 0.1 |
| 167.3 | A | 0.6 | 0.6 | 9.2 | 0.3 | 0.1 | 0.9 |
| 168.8 | A | 4.3 | 0.0 | 0.7 | 0.4 | 1.2 | 0.6 |
| 170.1 | A | 1.3 | 1.4 | 3.5 | 0.6 | 0.1 | 0.6 |
| 173.1 | A | 0.4 | 0.0 | 0.5 | 0.0 | 1.0 | 0.0 |
| 175.3 | A | 0.9 | 4.4 | 0.0 | 1.6 | 3.5 | 0.4 |
| 180.1 | A | 3.7 | 5.1 | 4.6 | 0.0 | 1.6 | 0.0 |
| 183.9 | A | 1.5 | 0.7 | 1.7 | 0.4 | 0.0 | 1.2 |
| 195.9 | A | 0.6 | 0.0 | 0.1 | 0.8 | 1.9 | 0.1 |
| 197.4 | A | 0.2 | 0.0 | 1.0 | 0.0 | 2.5 | 0.3 |
| 200.0 | A | 0.5 | 0.7 | 1.6 | 0.4 | 4.8 | 0.3 |
| 203.8 | A | 1.4 | 0.0 | 3.6 | 0.8 | 1.8 | 0.2 |
| 210.0 | A | 0.1 | 0.9 | 0.0 | 0.7 | 1.1 | 1.2 |
| 212.1 | A | 5.2 | 0.8 | 0.6 | 1.7 | 3.7 | 1.3 |
| 215.4 | A | 0.0 | 1.3 | 1.7 | 2.1 | 0.1 | 0.0 |
| 218.6 | A | 2.4 | 1.7 | 0.7 | 2.4 | 8.5 | 0.4 |
| 228.5 | A | 0.6 | 4.1 | 0.8 | 0.2 | 1.0 | 0.2 |
| 234.6 | A | 2.4 | 2.7 | 2.0 | 5.9 | 23.2 | 0.1 |
| 241.6 | A | 5.4 | 2.8 | 1.5 | 2.1 | 1.5 | 0.0 |
| 245.6 | A | 1.8 | 7.2 | 5.1 | 3.5 | 0.1 | 1.0 |
| 247.9 | A | 0.9 | 0.0 | 0.6 | 6.9 | 15.5 | 0.0 |
| 253.5 | A | 0.8 | 0.1 | 0.7 | 1.0 | 0.1 | 0.2 |
| 257.7 | A | 58.8 | 25.1 | 73.2 | 12.6 | 3.6 | 7.7 |
| 259.9 | A | 0.0 | 0.0 | 1.5 | 3.7 | 1.7 | 0.3 |
| 264.6 | A | 0.8 | 6.9 | 0.2 | 0.9 | 0.3 | 3.9 |
| 278.8 | A | 0.2 | 0.0 | 0.0 | 0.1 | 0.3 | 0.8 |
| 283.3 | A | 0.1 | 1.8 | 2.0 | 0.8 | 0.0 | 1.4 |
| 286.1 | A | 2.1 | 0.0 | 0.1 | 0.5 | 0.0 | 2.4 |
| 293.7 | A | 0.1 | 0.3 | 7.2 | 0.0 | 0.1 | 0.0 |
| 295.7 | A | 1.6 | 3.0 | 1.3 | 0.2 | 0.7 | 0.9 |
| 297.4 | A | 2.2 | 3.4 | 1.9 | 0.0 | 0.3 | 0.2 |
| 307.7 | A | 17.4 | 4.8 | 1.1 | 0.1 | 0.6 | 5.6 |
| 309.1 | A | 0.2 | 13.2 | 0.9 | 0.2 | 0.4 | 0.3 |
| 314.3 | A | 3.9 | 10.5 | 4.4 | 0.0 | 0.0 | 0.4 |
| 317.9 | A | 2.1 | 6.2 | 1.1 | 0.0 | 0.7 | 0.3 |
| 337.5 | A | 4.3 | 0.1 | 2.0 | 1.2 | 0.3 | 0.2 |
| 342.3 | A | 0.2 | 4.4 | 0.5 | 0.4 | 0.2 | 0.2 |
| 351.5 | A | 0.5 | 0.5 | 2.0 | 2.5 | 1.8 | 1.0 |
| 359.6 | A | 3.2 | 2.7 | 0.4 | 0.5 | 1.0 | 0.3 |
| 405.6 | A | 0.8 | 0.7 | 0.5 | 0.1 | 0.7 | 0.3 |
| 414.2 | A | 1.9 | 1.1 | 5.5 | 0.0 | 1.2 | 0.1 |
| 418.3 | A | 0.4 | 0.2 | 1.0 | 0.7 | 0.2 | 0.0 |
| 418.8 | A | 2.6 | 1.7 | 0.9 | 0.9 | 0.3 | 0.7 |
| 423.1 | A | 1.7 | 8.1 | 9.7 | 0.0 | 1.5 | 1.4 |
| 424.5 | A | 0.1 | 0.7 | 0.9 | 0.3 | 0.3 | 0.5 |
| 435.4 | A | 1.6 | 3.6 | 0.7 | 1.6 | 2.6 | 0.2 |
| 437.8 | A | 31.1 | 24.9 | 85.7 | 7.5 | 7.4 | 1.6 |
| 440.5 | A | 1.8 | 1.2 | 4.3 | 5.1 | 0.0 | 0.0 |
| 448.3 | A | 0.6 | 0.1 | 0.3 | 0.9 | 0.4 | 0.0 |
| 455.9 | A | 19.6 | 15.7 | 45.8 | 0.2 | 1.2 | 0.3 |
| 459.6 | A | 0.1 | 1.1 | 2.4 | 0.2 | 0.1 | 0.0 |
| 467.7 | A | 2.1 | 0.0 | 4.4 | 0.1 | 0.0 | 0.8 |
| 472.0 | A | 0.8 | 0.0 | 0.2 | 1.2 | 0.2 | 0.3 |
| 474.8 | A | 2.5 | 3.4 | 1.8 | 1.7 | 9.2 | 0.0 |
| 485.2 | A | 0.7 | 0.2 | 2.2 | 5.5 | 0.6 | 1.7 |
| 491.0 | A | 4.7 | 1.1 | 0.9 | 5.7 | 0.4 | 2.2 |
| 498.8 | A | 0.0 | 0.6 | 0.4 | 0.1 | 0.3 | 0.8 |
| 504.0 | A | 7.1 | 0.3 | 5.7 | 0.6 | 0.2 | 0.0 |
| 507.6 | A | 0.8 | 0.1 | 0.6 | 0.9 | 0.1 | 0.0 |
| 510.8 | A | 0.4 | 0.3 | 4.2 | 0.5 | 0.6 | 0.3 |
| 515.5 | A | 1.6 | 2.1 | 7.2 | 0.1 | 0.5 | 0.8 |
| 536.2 | A | 0.4 | 0.1 | 1.1 | 0.1 | 0.5 | 0.0 |
| 569.7 | A | 0.5 | 0.2 | 0.4 | 0.0 | 0.2 | 0.0 |
| 582.3 | A | 0.8 | 0.3 | 0.1 | 0.1 | 0.0 | 0.1 |
| 686.4 | A | 5.6 | 3.2 | 17.4 | 0.0 | 2.8 | 0.1 |
| 694.3 | A | 0.0 | 0.0 | 1.0 | 0.0 | 0.6 | 0.1 |
| 700.0 | A | 39.0 | 22.5 | 57.9 | 0.9 | 0.3 | 0.1 |
| 708.4 | A | 66.1 | 37.0 | 66.3 | 0.3 | 0.2 | 2.7 |
| 715.4 | A | 11.6 | 11.1 | 10.2 | 0.2 | 0.4 | 3.2 |
| 724.8 | A | 4.4 | 0.0 | 0.0 | 0.2 | 1.7 | 1.7 |
| 729.9 | A | 10.3 | 5.3 | 16.5 | 0.8 | 0.6 | 0.6 |
| 735.3 | A | 1.8 | 0.0 | 1.9 | 0.0 | 0.9 | 0.1 |
| 739.1 | A | 23.5 | 6.5 | 12.1 | 0.0 | 0.1 | 0.4 |
| 741.0 | A | 57.8 | 80.8 | 100.0 | 4.2 | 0.4 | 1.1 |
| 744.1 | A | 1.8 | 0.1 | 0.7 | 0.0 | 0.2 | 0.0 |
| 762.0 | A | 0.6 | 6.5 | 1.5 | 0.3 | 0.1 | 0.2 |
| 764.2 | A | 2.4 | 0.1 | 0.1 | 0.0 | 1.1 | 0.0 |
| 766.0 | A | 5.1 | 0.6 | 4.2 | 0.1 | 0.2 | 0.1 |
| 774.2 | A | 17.4 | 12.7 | 25.6 | 0.0 | 0.0 | 1.3 |
| 775.7 | A | 7.5 | 4.8 | 6.8 | 0.1 | 0.7 | 0.1 |
| 778.5 | A | 21.0 | 8.4 | 37.4 | 0.1 | 0.5 | 0.5 |
| 787.1 | A | 1.2 | 0.3 | 0.0 | 0.3 | 0.5 | 0.3 |
| 793.4 | A | 0.0 | 1.7 | 0.6 | 0.1 | 0.4 | 0.1 |
| 798.3 | A | 0.4 | 0.2 | 0.0 | 0.2 | 0.6 | 0.0 |
| 914.1 | A | 1.8 | 1.2 | 2.2 | 0.0 | 0.0 | 0.1 |
| 971.5 | A | 0.0 | 0.1 | 3.5 | 0.1 | 0.1 | 0.0 |
| 991.6 | A | 0.0 | 0.1 | 0.0 | 0.2 | 0.5 | 0.3 |
| 1011.1 | A | 0.2 | 0.1 | 0.1 | 0.2 | 0.9 | 0.2 |

The polar modes' values are for transverse waves, and a geometry that makes a longitudinal or an oblique wave would shift them.

The Raman tensors are static ones, which hold for a laser well below the crystal's electronic transitions. On its k-mesh, r²SCAN+rVV10 gives 0.61 eV for both the gap and the smallest direct gap. The r²SCAN run for the field gives a gap of 0.62 eV on its own mesh. The laser's 2.33 eV is above every gap calculated here, so the crystal is likely to absorb the light and scatter it resonantly.

These gaps are only a guide to where absorption starts, since semilocal functionals tend to make gaps too small, a k-mesh can miss the band edges, and excitons are left out. The modes' frequencies and symmetries don't depend on the laser, but the strengths are those of scattering far from resonance, and a spectrum measured with this laser may have different ones.

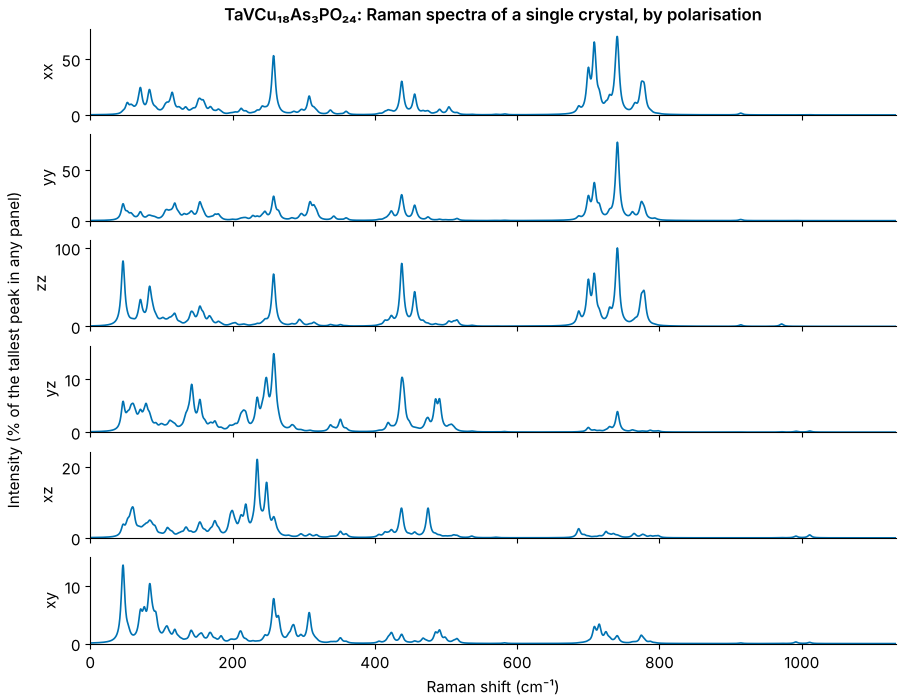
The Raman spectra of a single crystal of polymorph S51 of TaVCu18As3PO24 at 532 nm and 300 K, with resonance left out. Each panel's two letters are the Cartesian axes along which the incoming and the scattered light are polarised, and each has its own scale. Lines are drawn 6 cm⁻¹ wide.
